# Local structure and the atoms' vibrations: SrCuHg3Au2I12, polymorph S514

The nominal charges in SrCuHg3Au2I12 are Sr +2, Cu +2, Hg +2, Au +1 and I -1.

The phonons here are calculated in the learned interatomic potential that was used for the structure search.

Total scattering and X-ray absorption fine structure see distances between atoms, blurred by vibration. Neighbours tend to move together, so the blur is less than their separate motions would give. For two atoms joined by the unit vector d, the mean square relative displacement is σ² = d·U₁·d + d·U₂·d − 2⟨(d·u₁)(d·u₂)⟩, where U is an atom's own mean square displacement and the last term is summed over all the phonons with their phases.

## Polymorph S514

The phonons are the learned potential's, from a supercell of 950 atoms and a mesh of 20×10×4 wave vectors. Distances are those of its static structure, with no thermal expansion.

### Near contacts

Each row is a set of contacts that symmetry makes equal, in the first shell of its two elements. Two elements are listed if their shortest distance is within 1.25 times the larger of their nearest-neighbour distances. A shell ends at the widest gap in their distances that begins within 1.35 times the shortest. σ² is in Å². The last column is the share of the two atoms' separate motion at 300 K that their moving together removes.

| Pair | Length (Å) | In the primitive cell | σ² at 20 K | σ² at 100 K | σ² at 200 K | σ² at 300 K | σ² at 450 K | σ² at 600 K | Correlation |
| --- | --- | --- | --- | --- | --- | --- | --- | --- | --- |
| Sr–Cu | 3.728 | 1 | 0.0056 | 0.0129 | 0.0243 | 0.0359 | 0.0536 | 0.0713 | 38% |
| Sr–Cu | 3.792 | 1 | 0.0056 | 0.0131 | 0.0247 | 0.0367 | 0.0547 | 0.0728 | 42% |
| Cu–I | 2.587 | 1 | 0.0025 | 0.0034 | 0.0056 | 0.0080 | 0.0117 | 0.0155 | 88% |
| Cu–I | 2.614 | 1 | 0.0031 | 0.0050 | 0.0087 | 0.0127 | 0.0188 | 0.0250 | 86% |
| Cu–I | 2.634 | 1 | 0.0033 | 0.0053 | 0.0092 | 0.0135 | 0.0200 | 0.0265 | 79% |
| Cu–I | 2.731 | 1 | 0.0041 | 0.0073 | 0.0132 | 0.0195 | 0.0289 | 0.0385 | 66% |
| Cu–Au | 2.703 | 1 | 0.0037 | 0.0084 | 0.0157 | 0.0232 | 0.0346 | 0.0460 | 62% |
| Sr–I | 3.232 | 2 | 0.0028 | 0.0046 | 0.0081 | 0.0118 | 0.0175 | 0.0232 | 80% |
| Sr–I | 3.266 | 1 | 0.0029 | 0.0047 | 0.0083 | 0.0121 | 0.0179 | 0.0238 | 81% |
| Sr–I | 3.306 | 1 | 0.0031 | 0.0053 | 0.0096 | 0.0140 | 0.0208 | 0.0277 | 75% |
| Sr–I | 3.365 | 1 | 0.0037 | 0.0074 | 0.0136 | 0.0201 | 0.0299 | 0.0398 | 70% |
| Sr–I | 3.462 | 1 | 0.0058 | 0.0169 | 0.0327 | 0.0487 | 0.0728 | 0.0970 | 31% |
| Sr–I | 3.513 | 1 | 0.0048 | 0.0114 | 0.0216 | 0.0320 | 0.0478 | 0.0637 | 57% |
| Au–I | 2.613 | 1 | 0.0014 | 0.0018 | 0.0030 | 0.0042 | 0.0062 | 0.0082 | 91% |
| Au–I | 2.624 | 1 | 0.0015 | 0.0027 | 0.0046 | 0.0067 | 0.0099 | 0.0131 | 87% |
| Au–I | 2.626 | 1 | 0.0014 | 0.0018 | 0.0029 | 0.0042 | 0.0061 | 0.0081 | 91% |
| Au–I | 2.650 | 1 | 0.0015 | 0.0021 | 0.0035 | 0.0050 | 0.0074 | 0.0098 | 92% |
| Au–I | 2.888 | 1 | 0.0041 | 0.0118 | 0.0228 | 0.0340 | 0.0509 | 0.0677 | 65% |
| Au–I | 3.070 | 1 | 0.0133 | 0.0573 | 0.1138 | 0.1704 | 0.2555 | 0.3406 | −37% |
| Hg–I | 2.624 | 1 | 0.0012 | 0.0016 | 0.0024 | 0.0034 | 0.0050 | 0.0066 | 95% |
| Hg–I | 2.629 | 1 | 0.0012 | 0.0016 | 0.0025 | 0.0036 | 0.0052 | 0.0069 | 93% |
| Hg–I | 2.636 | 1 | 0.0013 | 0.0016 | 0.0025 | 0.0036 | 0.0052 | 0.0069 | 94% |
| Hg–I | 2.638 | 1 | 0.0013 | 0.0016 | 0.0026 | 0.0037 | 0.0054 | 0.0072 | 94% |
| Hg–I | 2.645 | 1 | 0.0013 | 0.0017 | 0.0027 | 0.0039 | 0.0056 | 0.0075 | 93% |
| Hg–I | 2.646 | 1 | 0.0013 | 0.0017 | 0.0027 | 0.0039 | 0.0057 | 0.0075 | 93% |
| Au–Au | 2.732 | 1 | 0.0017 | 0.0032 | 0.0058 | 0.0085 | 0.0126 | 0.0168 | 92% |

Where a shell is narrow, a measurement sees its thermal σ² and the static variance of its lengths added together. By kind, and split at any gap of over 0.2 Å, these are:

| Pair | Contacts in the primitive cell | Mean length (Å) | Static variance (Å²) | Thermal σ² at 20 K (Å²) | At 300 K | Range of lengths (Å) | Range of σ² at 300 K |
| --- | --- | --- | --- | --- | --- | --- | --- |
| Sr–Cu | 2 | 3.760 | 0.0010 | 0.0056 | 0.0363 | 3.728 to 3.792 | 0.0359 to 0.0367 |
| Cu–I | 4 | 2.642 | 0.0029 | 0.0033 | 0.0134 | 2.587 to 2.731 | 0.0080 to 0.0195 |
| Cu–Au | 1 | 2.703 | 0.0000 | 0.0037 | 0.0232 | 2.703 to 2.703 | 0.0232 to 0.0232 |
| Sr–I | 7 | 3.339 | 0.0108 | 0.0037 | 0.0215 | 3.232 to 3.513 | 0.0118 to 0.0487 |
| Au–I from 2.61 Å | 4 | 2.628 | 0.0002 | 0.0014 | 0.0050 | 2.613 to 2.650 | 0.0042 to 0.0067 |
| Au–I from 2.89 Å | 2 | 2.979 | 0.0083 | 0.0087 | 0.1022 | 2.888 to 3.070 | 0.0340 to 0.1704 |
| Hg–I | 6 | 2.636 | 0.0001 | 0.0013 | 0.0037 | 2.624 to 2.646 | 0.0034 to 0.0039 |
| Au–Au | 1 | 2.732 | 0.0000 | 0.0017 | 0.0085 | 2.732 to 2.732 | 0.0085 to 0.0085 |

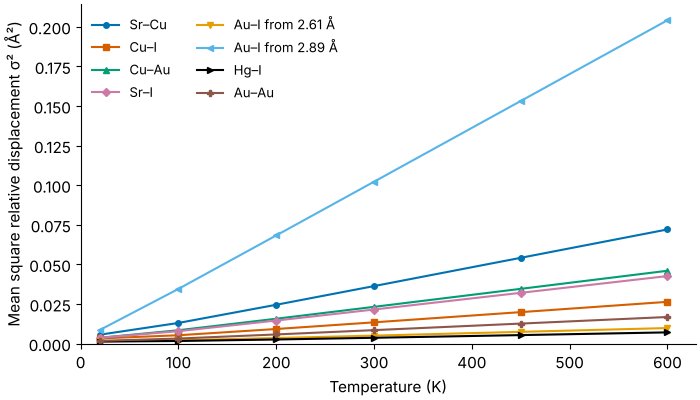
The mean σ² of each kind of near contact in S514. A stiff bond has a small value that rises slowly.

### Pair distribution

Every pair within 13.5 Å adds a Gaussian of variance σ² at its distance. With ρᵢⱼ(r) the pairs of two elements per Å and per atom, each counted from both of its atoms, ρ the atoms per Å³ and w an element's weight, G(r) = Σ wᵢ·wⱼ·ρᵢⱼ(r)/(⟨w⟩²·r) − 4πr·ρ. Here ρ = 1/36.517. For X-rays w is taken as the atomic number, and for neutrons it is the natural element's scattering length in pymatgen's table. At 300 K, in 1/Å²:

| r (Å) | X-rays | neutrons |
| --- | --- | --- |
| 1.20 | −0.41 | −0.41 |
| 1.30 | −0.45 | −0.45 |
| 1.40 | −0.48 | −0.48 |
| 1.50 | −0.52 | −0.52 |
| 1.60 | −0.55 | −0.55 |
| 1.70 | −0.58 | −0.58 |
| 1.80 | −0.62 | −0.62 |
| 1.90 | −0.65 | −0.65 |
| 2.00 | −0.69 | −0.69 |
| 2.10 | −0.72 | −0.72 |
| 2.20 | −0.75 | −0.75 |
| 2.30 | −0.77 | −0.77 |
| 2.40 | −0.75 | −0.72 |
| 2.50 | −0.23 | −0.16 |
| 2.60 | 2.33 | 2.37 |
| 2.70 | 1.52 | 1.52 |
| 2.80 | −0.25 | −0.27 |
| 2.90 | −0.56 | −0.57 |
| 3.00 | −0.56 | −0.56 |
| 3.10 | −0.38 | −0.35 |
| 3.20 | −0.12 | −0.04 |
| 3.30 | 0.01 | 0.11 |
| 3.40 | −0.05 | 0.01 |
| 3.50 | −0.13 | −0.11 |
| 3.60 | −0.17 | −0.18 |
| 3.70 | −0.15 | −0.20 |
| 3.80 | −0.05 | −0.16 |
| 3.90 | 0.16 | −0.02 |
| 4.00 | 0.49 | 0.24 |
| 4.10 | 0.89 | 0.61 |
| 4.20 | 1.21 | 0.95 |
| 4.30 | 1.27 | 1.07 |
| 4.40 | 1.00 | 0.89 |
| 4.50 | 0.52 | 0.51 |
| 4.60 | 0.06 | 0.12 |
| 4.70 | −0.27 | −0.17 |
| 4.80 | −0.45 | −0.34 |
| 4.90 | −0.52 | −0.40 |
| 5.00 | −0.48 | −0.37 |
| 5.10 | −0.29 | −0.23 |
| 5.20 | −0.01 | −0.03 |
| 5.30 | −0.01 | −0.04 |
| 5.40 | −0.21 | −0.18 |
| 5.50 | −0.28 | −0.25 |
| 5.60 | −0.30 | −0.29 |
| 5.70 | −0.33 | −0.36 |
| 5.80 | −0.38 | −0.43 |
| 5.90 | −0.40 | −0.48 |
| 6.00 | −0.36 | −0.46 |
| 6.10 | −0.29 | −0.39 |
| 6.20 | −0.22 | −0.30 |
| 6.30 | −0.18 | −0.25 |
| 6.40 | −0.21 | −0.26 |
| 6.50 | −0.28 | −0.33 |
| 6.60 | −0.33 | −0.37 |
| 6.70 | −0.32 | −0.35 |
| 6.80 | −0.24 | −0.25 |
| 6.90 | −0.12 | −0.10 |
| 7.00 | 0.02 | 0.06 |
| 7.10 | 0.18 | 0.21 |
| 7.20 | 0.35 | 0.34 |
| 7.30 | 0.50 | 0.43 |
| 7.40 | 0.58 | 0.45 |
| 7.50 | 0.56 | 0.43 |
| 7.60 | 0.46 | 0.36 |
| 7.70 | 0.31 | 0.28 |
| 7.80 | 0.17 | 0.22 |
| 7.90 | 0.07 | 0.20 |
| 8.00 | 0.05 | 0.23 |

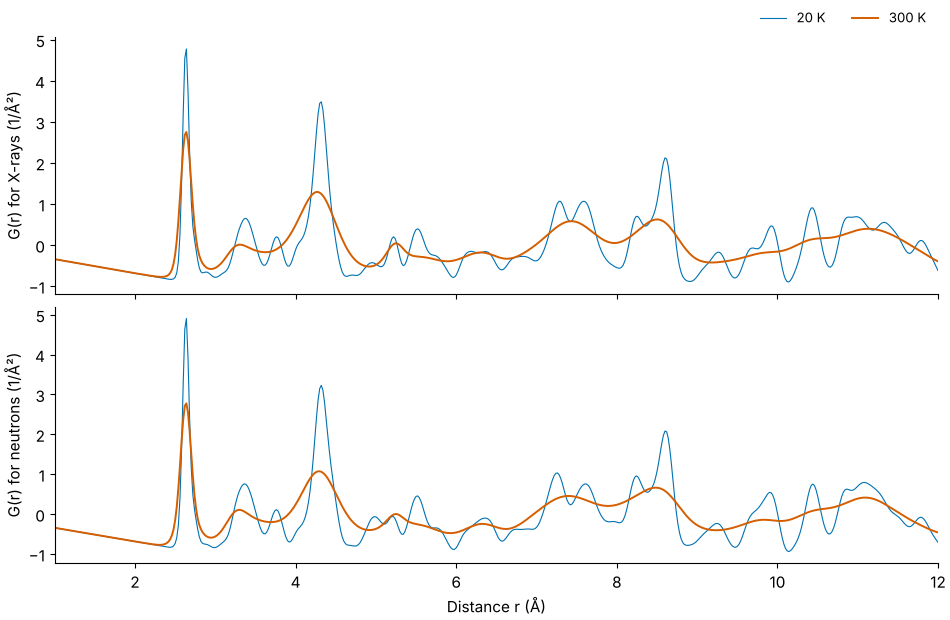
The reduced pair distribution function of S514 at 20 and 300 K, weighted for X-rays and for neutrons. The peaks' widths come from harmonic vibration alone, with no instrument's blur.

### Kinetic energies and isotopes

An atom's kinetic energy K is half of its share of every mode's energy, and its mean force constant is its mass times its mean square angular frequency. K exceeds the classical 3kT/2 by an amount that, when hot, goes as the force constant over the mass, so among one element's sites the stiffest draws the heavy isotopes most. Modes too soft to count elsewhere are given their classical energy here. For a nominal isotope one unit heavier than the element's mean mass m, whether or not it has one, ln β = (K/kT − 3/2)/(m + 1), to first order in the mass. For the first site below at 300 K that is (39.840/25.852 − 1.5)/(63.55 + 1) = 0.64×10⁻³. Between two phases at equilibrium the difference of their 1000 ln β is the vibrational part of the fractionation, per thousand. In the heaviest elements the nucleus's size matters more.

| Element | Atoms | Nearest neighbour (Å) | K at 20 K (meV) | K at 300 K | K at 600 K | Force constant (N/m) | 1000 ln β at 300 K | At 600 K |
| --- | --- | --- | --- | --- | --- | --- | --- | --- |
| Cu | 1 | 2.587 | 10.264 | 39.840 | 78.090 | 54 | 0.64 | 0.16 |
| Sr | 1 | 3.232 | 9.594 | 39.665 | 78.002 | 62 | 0.39 | 0.10 |
| I | 1 | 2.638 | 7.496 | 39.401 | 77.869 | 63 | 0.19 | 0.05 |
| I | 1 | 2.626 | 7.588 | 39.392 | 77.865 | 62 | 0.19 | 0.05 |
| I | 1 | 2.614 | 6.853 | 39.254 | 77.795 | 48 | 0.14 | 0.04 |
| I | 1 | 2.629 | 7.254 | 39.402 | 77.870 | 63 | 0.19 | 0.05 |
| I | 1 | 2.646 | 7.276 | 39.377 | 77.857 | 61 | 0.18 | 0.05 |
| I | 1 | 2.587 | 7.541 | 39.350 | 77.843 | 58 | 0.17 | 0.04 |
| I | 1 | 2.624 | 7.337 | 39.414 | 77.876 | 65 | 0.19 | 0.05 |
| I | 1 | 2.613 | 9.132 | 39.669 | 78.004 | 90 | 0.27 | 0.07 |
| I | 1 | 2.636 | 7.443 | 39.405 | 77.871 | 64 | 0.19 | 0.05 |
| I | 1 | 2.645 | 7.405 | 39.394 | 77.866 | 62 | 0.19 | 0.05 |
| I | 1 | 3.124 | 6.877 | 39.228 | 77.782 | 45 | 0.14 | 0.03 |
| I | 1 | 2.624 | 8.726 | 39.573 | 77.956 | 81 | 0.24 | 0.06 |
| Au | 1 | 2.626 | 6.876 | 39.357 | 77.848 | 91 | 0.11 | 0.03 |
| Au | 1 | 2.613 | 7.590 | 39.474 | 77.906 | 110 | 0.14 | 0.03 |
| Hg | 1 | 2.624 | 6.293 | 39.379 | 77.860 | 97 | 0.12 | 0.03 |
| Hg | 1 | 2.629 | 6.257 | 39.365 | 77.853 | 95 | 0.11 | 0.03 |
| Hg | 1 | 2.636 | 6.243 | 39.358 | 77.849 | 93 | 0.11 | 0.03 |

## Limits

As a test, six supercells were drawn from the harmonic phonons' own distribution of displacements, with zero-point motion. This is the rms force that the harmonic constants miss in them, as a share of the whole, at the first of 100, 300 and 600 K where it passes 40%. The test's supercell is smaller than the phonons', and has harmonic constants of its own. A large share need not shift an element's mean frequency much.

| T (K) | All atoms of S514 | Cu | Sr | I | Au | Hg |
| --- | --- | --- | --- | --- | --- | --- |
| 300 | 77% | 56% | 40% | 76% | 89% | 50% |

The motion is harmonic, so the peaks are symmetric. These values have no error bar of their own. In S514 77% of the rms force at 300 K isn't harmonic, so its values at that temperature and above are rough. No separate long-range electric term is added to the phonons, so the splitting of longitudinal from transverse optical modes is missing at Γ and rough near it. The Au–I shell has no clear end, as the next distance after 3.070 Å is 3.406 Å. Neutrons are strongly absorbed by natural Hg, and that absorption is left out.
